# The electronic structure of CeCr2AgO8, state by state (part 1 of 2)

The nominal charges in CeCr2AgO8 are Ce +3, Cr +6, Ag +1 and O -2. A search with a learned interatomic potential found its low states, of which a few were chosen to stand for the rest. The states were relaxed in DFT (VASP 6.6.1, r²SCAN+rVV10, PAW, a cutoff of 600 eV, no spin-orbit coupling and no U), keeping their symmetry. They were picked by the potential's energies, as the lowest states of the close polymorphs and of some unlike ones, with samples of the orderings, so some low states are left out. The relaxations used a coarser k-mesh than the final energies and bands. Spins started parallel, so other magnetic orders weren't tried here. A structure is given by its space group, its conventional cell in Å and degrees, and one atom of each site, with its Wyckoff position and fractional coordinates. Wave vectors and meshes refer to the primitive cell that was calculated, which isn't always the one printed. An atom's neighbours are those within 1.2 times the distance of its nearest, with each distance scaled by the two atoms' covalent radii, and any within the sum of those radii.

F1-1, one ordering of polymorph F1, has 24 atoms in the cell that was calculated.
Its relaxation, from the learned potential's structure, with the volume in Å³/atom, the pressure in GPa, the largest force in eV/Å and the energy in meV/atom above the last step's:
12.811 -2.26 0.197 +2.03
12.556 -0.69 0.193 -0.18
12.421 +0.38 0.244 -0.25
12.477 -0.02 0.108 -0.76
12.498 -0.26 0.170 -0.23
12.474 -0.10 0.069 -0.91
12.443 +0.23 0.123 0.00
The relaxation didn't finish. Its last structure:
P-1; a 6.784, b 6.887, c 7.190, α 89.7, β 89.7, γ 63.0
Ce 2i 0.001 0.250 0.864
Cr 2i 0.498 0.752 0.880
Cr 2i 0.000 0.749 0.629
Ag 2i 0.501 0.249 0.617
O 2i 0.134 0.273 0.556
O 2i 0.258 0.650 0.571
O 2i 0.515 0.887 0.702
O 2i 0.896 0.009 0.684
O 2i 0.363 0.228 0.940
O 2i 0.984 0.611 0.821
O 2i 0.226 0.865 0.941
O 2i 0.610 0.491 0.822
Ce has 8 O at 2.42–2.48 Å; Cr has 4 O at 1.61–1.70 Å; Ag has 8 O at 2.45–2.58 Å.
By those neighbours, the Ce polyhedra share edges with one another and form chains; no two Cr share an anion; the Ag polyhedra share edges with one another and form chains. All the bonds between cations and anions together form a three-dimensional network.

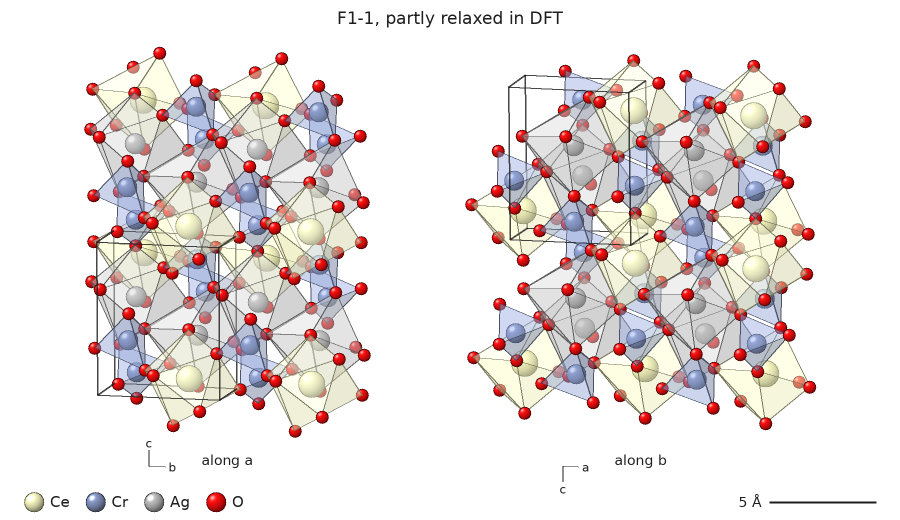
F1-1, partly relaxed in DFT, seen along a (left) and along b (right), with its conventional cell outlined. Polyhedra are drawn round Ce, Cr and Ag.

Volume 12.47 Å³/atom. Energy +2.6 meV/atom above DFT's lowest, where the learned potential had +1.0 above its own lowest of these.
On the final k-mesh, 6×6×5, the largest force is 0.132 eV/Å.
It is a metal, with 0.293 states per eV and atom at the Fermi level (0.279 up and 0.014 down), whose weight in the atoms' spheres is 55% Ce f, 32% Cr d and 10% O p.
The net moment's size is 2.00 μB for the 24 atoms, with Cr 0.13 to 0.15 and Ce 0.72 in the atoms' spheres.
The relaxation and the bands in r²SCAN+rVV10 took 21310 s on 60 CPU cores (Intel(R) Xeon(R) Processor).
The bands nearest the Fermi level, in eV from it, for the up spin:
Γ: -2.13 -2.11 -2.04 -1.94 -1.92 -0.22 -0.10 -0.08 0.21 0.30 0.42 0.50 0.56 0.66 0.78 0.85
X: -2.17 -2.11 -2.01 -1.92 -1.63 -0.17 -0.09 0.16 0.16 0.38 0.46 0.46 0.58 0.63 0.66 0.83
Y: -2.17 -2.08 -1.99 -1.85 -1.70 -0.16 -0.08 0.14 0.17 0.36 0.39 0.48 0.51 0.61 0.67 0.84
Z: -2.19 -2.08 -2.00 -1.85 -1.74 -0.16 -0.09 0.14 0.29 0.38 0.40 0.43 0.50 0.51 0.69 0.76
R: -2.16 -2.09 -2.02 -1.82 -1.81 -0.15 -0.06 0.22 0.31 0.33 0.36 0.43 0.52 0.53 0.63 0.78
T: -2.13 -2.11 -1.91 -1.78 -1.70 -0.17 -0.11 0.18 0.24 0.44 0.45 0.47 0.47 0.56 0.72 0.79
U: -2.14 -2.07 -1.96 -1.95 -1.80 -0.18 -0.09 0.14 0.18 0.30 0.30 0.53 0.56 0.59 0.67 0.74
V: -2.16 -2.12 -1.82 -1.78 -1.72 -0.17 -0.13 0.21 0.24 0.40 0.48 0.48 0.56 0.61 0.66 0.74
0.5 of the way from Γ to X: -2.17 -2.05 -2.02 -1.93 -1.79 -0.17 -0.08 -0.07 0.25 0.33 0.43 0.48 0.58 0.61 0.75 0.83
0.5 of the way from Y to Γ: -2.20 -2.09 -1.98 -1.93 -1.78 -0.15 -0.08 -0.07 0.23 0.33 0.41 0.48 0.55 0.64 0.72 0.84
0.5 of the way from Γ to Z: -2.16 -2.09 -2.02 -1.90 -1.82 -0.20 -0.09 0.03 0.23 0.34 0.40 0.49 0.55 0.60 0.75 0.79
0.5 of the way from R to Γ: -2.12 -2.10 -2.07 -1.88 -1.86 -0.14 -0.07 -0.01 0.26 0.31 0.36 0.51 0.56 0.64 0.68 0.81
0.5 of the way from Γ to T: -2.14 -2.04 -1.97 -1.93 -1.80 -0.14 -0.11 0.08 0.25 0.35 0.38 0.49 0.54 0.62 0.72 0.80
0.5 of the way from U to Γ: -2.17 -2.09 -2.00 -1.95 -1.85 -0.22 -0.07 0.00 0.22 0.30 0.35 0.54 0.58 0.64 0.71 0.79
0.5 of the way from Γ to V: -2.15 -2.10 -1.94 -1.91 -1.78 -0.16 -0.09 0.00 0.28 0.37 0.38 0.49 0.59 0.60 0.68 0.80
The bands nearest the Fermi level, in eV from it, for the down spin:
Γ: -2.33 -2.25 -2.23 -2.13 -2.11 -2.06 -1.95 -1.92 0.11 0.34 0.53 0.71 0.75 0.85 0.89 0.98
X: -2.48 -2.34 -2.21 -2.17 -2.10 -2.02 -1.93 -1.64 0.45 0.45 0.59 0.63 0.69 0.73 0.83 0.89
Y: -2.39 -2.29 -2.22 -2.17 -2.09 -2.00 -1.86 -1.71 0.43 0.43 0.53 0.58 0.75 0.76 0.88 0.88
Z: -2.40 -2.24 -2.20 -2.20 -2.09 -2.00 -1.85 -1.75 0.33 0.48 0.62 0.65 0.68 0.74 0.79 0.97
R: -2.47 -2.42 -2.17 -2.16 -2.10 -2.02 -1.82 -1.82 0.45 0.55 0.58 0.60 0.63 0.72 0.75 0.89
T: -2.38 -2.24 -2.20 -2.14 -2.11 -1.92 -1.79 -1.71 0.45 0.45 0.67 0.68 0.74 0.75 0.82 0.85
U: -2.55 -2.55 -2.38 -2.15 -2.07 -1.97 -1.95 -1.82 0.35 0.37 0.47 0.52 0.80 0.80 0.86 0.89
V: -2.42 -2.28 -2.21 -2.17 -2.12 -1.83 -1.79 -1.73 0.49 0.54 0.65 0.67 0.67 0.69 0.81 0.85
0.5 of the way from Γ to X: -2.45 -2.28 -2.20 -2.17 -2.04 -2.02 -1.94 -1.80 0.22 0.41 0.59 0.65 0.77 0.78 0.84 0.95
0.5 of the way from Y to Γ: -2.36 -2.26 -2.22 -2.20 -2.10 -1.99 -1.94 -1.79 0.22 0.39 0.56 0.69 0.73 0.81 0.88 0.94
0.5 of the way from Γ to Z: -2.40 -2.25 -2.19 -2.16 -2.10 -2.02 -1.91 -1.83 0.22 0.38 0.57 0.69 0.75 0.80 0.83 0.99
0.5 of the way from R to Γ: -2.44 -2.31 -2.18 -2.12 -2.11 -2.08 -1.90 -1.86 0.26 0.44 0.52 0.64 0.75 0.81 0.86 0.90
0.5 of the way from Γ to T: -2.39 -2.24 -2.17 -2.14 -2.05 -1.97 -1.93 -1.81 0.32 0.42 0.61 0.62 0.74 0.80 0.86 0.95
0.5 of the way from U to Γ: -2.46 -2.31 -2.29 -2.17 -2.09 -2.00 -1.95 -1.87 0.17 0.39 0.52 0.61 0.81 0.83 0.86 0.93
0.5 of the way from Γ to V: -2.43 -2.29 -2.18 -2.15 -2.11 -1.95 -1.92 -1.79 0.29 0.46 0.57 0.66 0.75 0.76 0.83 0.91
The density of states per eV and atom, smeared by 0.1 eV, against the energy in eV from the Fermi level. An orbital's share counts only what lies in the atoms' spheres. Energies with no states are left out. Columns: total, O p, Cr d, Ag d, Ce f, up, down.
-7.4: 0.02 0.01 0.00 0.00 0.00 0.01 0.01
-7.2: 0.33 0.15 0.08 0.00 0.00 0.18 0.15
-7.0: 0.86 0.41 0.21 0.01 0.00 0.44 0.42
-6.8: 0.96 0.46 0.24 0.01 0.00 0.49 0.47
-6.6: 1.28 0.61 0.31 0.02 0.00 0.65 0.63
-6.4: 1.31 0.63 0.32 0.02 0.00 0.66 0.65
-6.2: 1.21 0.59 0.30 0.03 0.00 0.61 0.60
-6.0: 1.22 0.60 0.31 0.03 0.00 0.62 0.60
-5.8: 1.04 0.52 0.25 0.02 0.00 0.50 0.54
-5.6: 0.79 0.43 0.12 0.03 0.00 0.36 0.43
-5.4: 0.70 0.40 0.05 0.03 0.00 0.34 0.36
-5.2: 0.81 0.48 0.05 0.03 0.00 0.41 0.41
-5.0: 0.90 0.53 0.05 0.04 0.01 0.45 0.45
-4.8: 0.81 0.48 0.04 0.03 0.01 0.40 0.41
-4.6: 0.56 0.33 0.02 0.03 0.00 0.28 0.28
-4.4: 0.76 0.44 0.03 0.06 0.01 0.38 0.38
-4.2: 0.78 0.47 0.03 0.06 0.01 0.39 0.39
-4.0: 0.58 0.35 0.02 0.05 0.00 0.29 0.29
-3.8: 0.60 0.36 0.02 0.06 0.00 0.30 0.31
-3.6: 0.78 0.47 0.02 0.09 0.01 0.38 0.39
-3.4: 0.99 0.61 0.02 0.12 0.01 0.49 0.50
-3.2: 1.10 0.67 0.02 0.15 0.01 0.55 0.55
-3.0: 0.90 0.54 0.02 0.15 0.01 0.45 0.45
-2.8: 0.80 0.40 0.01 0.23 0.00 0.40 0.40
-2.6: 0.76 0.23 0.02 0.40 0.00 0.39 0.38
-2.4: 0.71 0.15 0.03 0.44 0.00 0.35 0.35
-2.2: 1.04 0.23 0.04 0.63 0.00 0.52 0.52
-2.0: 0.81 0.22 0.03 0.46 0.00 0.41 0.41
-1.8: 0.60 0.19 0.02 0.32 0.00 0.30 0.30
-1.6: 0.13 0.04 0.00 0.07 0.00 0.07 0.06
-0.4: 0.01 0.00 0.00 0.00 0.01 0.01 0.00
-0.2: 0.24 0.01 0.03 0.00 0.18 0.24 0.00
0.0: 0.27 0.02 0.07 0.00 0.16 0.27 0.01
0.2: 0.41 0.07 0.22 0.00 0.05 0.34 0.07
0.4: 0.89 0.17 0.48 0.01 0.11 0.58 0.30
0.6: 1.09 0.21 0.54 0.01 0.19 0.55 0.54
0.8: 1.25 0.19 0.44 0.01 0.50 0.67 0.58
1.0: 0.78 0.09 0.18 0.00 0.45 0.62 0.16
1.2: 0.32 0.02 0.06 0.00 0.21 0.17 0.16
1.4: 1.31 0.06 0.15 0.00 1.00 0.59 0.72
1.6: 1.73 0.08 0.14 0.00 1.41 0.55 1.18
1.8: 0.76 0.07 0.16 0.00 0.44 0.26 0.50
2.0: 0.80 0.15 0.33 0.00 0.17 0.41 0.39
2.2: 0.99 0.20 0.42 0.00 0.17 0.46 0.53

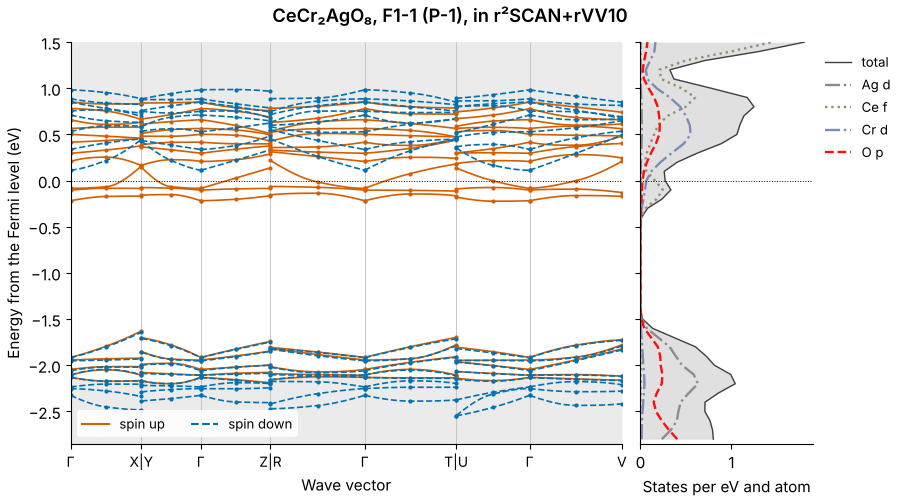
Bands and density of states of F1-1, in its cell of 24 atoms. It is a metal. Dots are calculated levels and lines join them in order of energy; only 16 bands round the Fermi level were kept for each spin, and any others lie in the grey areas.

F1-2, an ordering of polymorph F1, has 48 atoms in the cell that was calculated.
Its relaxation, from the learned potential's structure, with the volume in Å³/atom, the pressure in GPa, the largest force in eV/Å and the energy in meV/atom above the last step's:
12.838 -2.18 0.340 +3.85
12.583 -0.65 0.398 +1.35
12.411 +0.61 0.314 +0.96
12.494 -0.08 0.279 +0.31
12.494 -0.17 0.249 +0.12
12.438 +0.02 0.323 +0.72
12.457 +0.12 0.163 -0.51
12.460 +0.09 0.231 -0.32
12.457 +0.08 0.101 -0.20
12.454 +0.02 0.190 -0.26
12.444 -0.43 0.610 +7.41
12.462 -0.18 0.176 0.00
The relaxation didn't finish. Its last structure:
C2; a 16.013, b 11.644, c 7.162, α 90.0, β 116.5, γ 90.0
Ce 4c 0.868 0.188 0.621
Ce 2b 0.000 0.443 0.500
Ce 2a 0.000 0.930 0.000
Cr 4c 0.748 0.437 0.248
Cr 4c 0.877 0.187 0.130
Cr 2a 0.000 0.434 0.000
Cr 4c 0.877 0.687 0.625
Cr 2b 0.000 0.944 0.500
Ag 4c 0.250 0.437 0.240
Ag 4c 0.129 0.685 0.880
O 4c 0.409 0.522 0.466
O 4c 0.905 0.265 0.351
O 4c 0.843 0.511 0.285
O 4c 0.849 0.264 0.915
O 4c 0.217 0.611 0.408
O 4c 0.720 0.359 0.042
O 4c 0.777 0.358 0.460
O 4c 0.967 0.606 0.659
O 4c 0.026 0.112 0.836
O 4c 0.970 0.357 0.777
O 4c 0.912 0.512 0.969
O 4c 0.906 0.768 0.836
O 4c 0.347 0.516 0.788
O 4c 0.848 0.763 0.416
O 4c 0.712 0.609 0.909
O 4c 0.971 0.866 0.287
Ce has 8 O at 2.37–2.55 Å; Cr has 4 O at 1.61–1.70 Å; Ag has 8 O at 2.46–2.60 Å.
By those neighbours, the Ce polyhedra share edges with one another and form chains; no two Cr share an anion; the Ag polyhedra share edges with one another and form chains. All the bonds between cations and anions together form a three-dimensional network.

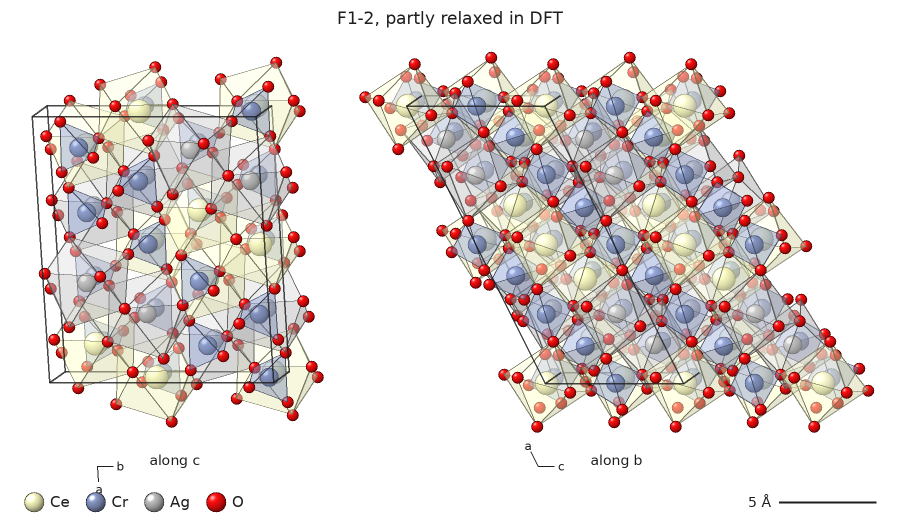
F1-2, partly relaxed in DFT, seen along c (left) and along b (right), with its conventional cell outlined. Polyhedra are drawn round Ce, Cr and Ag.

Volume 12.45 Å³/atom. Energy +4.9 meV/atom above DFT's lowest, where the learned potential had +4.1 above its own lowest of these.
On the final k-mesh, 4×3×3, the largest force is 0.151 eV/Å.
It is a metal, with 0.290 states per eV and atom at the Fermi level (0.282 up and 0.008 down), whose weight in the atoms' spheres is 58% Ce f, 28% Cr d and 10% O p.
The net moment's size is 4.00 μB for the 48 atoms, with Cr 0.05 to 0.38 and Ce 0.68 to 0.69 in the atoms' spheres.
The relaxation and the bands in r²SCAN+rVV10 took 30400 s on 60 CPU cores (Intel(R) Xeon(R) Processor), not counting earlier runs of it.
The density of states per eV and atom, smeared by 0.1 eV, against the energy in eV from the Fermi level. An orbital's share counts only what lies in the atoms' spheres. Energies with no states are left out. Columns: total, O p, Cr d, Ag d, Ce f, up, down.
-7.2: 0.12 0.06 0.03 0.00 0.00 0.07 0.05
-7.0: 0.67 0.32 0.17 0.01 0.00 0.36 0.32
-6.8: 0.92 0.44 0.23 0.01 0.00 0.46 0.46
-6.6: 1.12 0.53 0.27 0.01 0.00 0.58 0.55
-6.4: 1.29 0.62 0.32 0.02 0.00 0.65 0.64
-6.2: 1.24 0.61 0.30 0.03 0.00 0.63 0.61
-6.0: 1.21 0.60 0.30 0.03 0.00 0.62 0.60
-5.8: 1.14 0.57 0.28 0.02 0.00 0.58 0.57
-5.6: 0.91 0.47 0.18 0.02 0.00 0.42 0.49
-5.4: 0.75 0.42 0.08 0.03 0.00 0.35 0.40
-5.2: 0.73 0.42 0.05 0.03 0.00 0.36 0.37
-5.0: 0.90 0.53 0.05 0.04 0.01 0.45 0.45
-4.8: 0.87 0.51 0.05 0.04 0.01 0.43 0.44
-4.6: 0.67 0.40 0.03 0.03 0.01 0.33 0.34
-4.4: 0.63 0.37 0.02 0.05 0.00 0.31 0.32
-4.2: 0.81 0.47 0.03 0.06 0.01 0.40 0.40
-4.0: 0.68 0.41 0.02 0.05 0.01 0.34 0.34
-3.8: 0.58 0.35 0.02 0.05 0.00 0.28 0.29
-3.6: 0.69 0.42 0.02 0.07 0.01 0.34 0.35
-3.4: 0.87 0.53 0.02 0.10 0.01 0.43 0.44
-3.2: 1.08 0.66 0.02 0.14 0.01 0.54 0.54
-3.0: 1.00 0.60 0.02 0.15 0.01 0.50 0.50
-2.8: 0.85 0.49 0.02 0.16 0.00 0.42 0.42
-2.6: 0.75 0.29 0.01 0.32 0.00 0.38 0.37
-2.4: 0.67 0.16 0.02 0.39 0.00 0.34 0.33
-2.2: 0.90 0.18 0.04 0.56 0.00 0.45 0.45
-2.0: 1.03 0.25 0.04 0.61 0.00 0.51 0.51
-1.8: 0.70 0.20 0.03 0.38 0.00 0.36 0.35
-1.6: 0.35 0.11 0.01 0.18 0.00 0.18 0.18
-1.4: 0.03 0.01 0.00 0.02 0.00 0.02 0.01
-0.4: 0.01 0.00 0.00 0.00 0.01 0.01 0.00
-0.2: 0.23 0.01 0.04 0.00 0.15 0.23 0.00
0.0: 0.29 0.02 0.06 0.00 0.18 0.29 0.00
0.2: 0.32 0.05 0.16 0.00 0.05 0.28 0.04
0.4: 0.72 0.13 0.37 0.01 0.12 0.52 0.20
0.6: 1.10 0.18 0.49 0.01 0.29 0.61 0.49
0.8: 1.21 0.16 0.39 0.01 0.53 0.71 0.49
1.0: 0.96 0.15 0.33 0.01 0.39 0.56 0.40
1.2: 0.59 0.05 0.11 0.00 0.39 0.34 0.25
1.4: 1.63 0.07 0.15 0.00 1.30 0.64 0.98
1.6: 1.45 0.07 0.12 0.00 1.18 0.38 1.07
1.8: 0.47 0.05 0.12 0.00 0.24 0.18 0.29
2.0: 0.76 0.13 0.31 0.00 0.16 0.38 0.38
2.2: 0.92 0.17 0.38 0.00 0.20 0.42 0.50
2.4: 1.00 0.21 0.43 0.01 0.17 0.46 0.54
2.6: 1.08 0.26 0.49 0.01 0.12 0.51 0.58
2.8: 0.84 0.22 0.40 0.01 0.06 0.36 0.48
3.0: 0.49 0.14 0.24 0.01 0.02 0.19 0.30
3.2: 0.09 0.02 0.04 0.00 0.00 0.01 0.07
4.2: 0.01 0.00 0.00 0.00 0.00 0.01 0.00

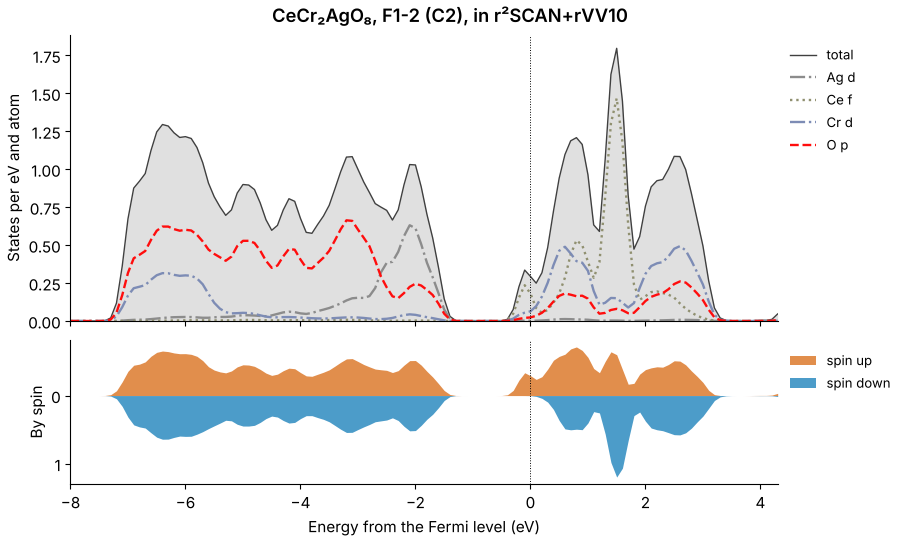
Density of states of F1-2, smeared by 0.1 eV. It is a metal. No bands along a path were calculated for this cell of 48 atoms.

F1-4, an ordering of polymorph F1, has 48 atoms in the cell that was calculated.
Its relaxation, from the learned potential's structure, with the volume in Å³/atom, the pressure in GPa, the largest force in eV/Å and the energy in meV/atom above the last step's:
12.846 -2.34 0.421 +5.89
12.846 -2.25 0.416 +6.03
12.591 -0.83 0.356 +3.30
12.369 0.00 0.399 +4.70
12.481 -0.19 0.596 +2.81
12.467 -0.21 0.279 +1.92
12.494 -0.22 0.321 +2.32
12.467 -0.01 0.301 +1.55
12.462 +0.02 0.429 +0.97
12.447 -0.06 0.509 +1.19
12.462 +0.01 0.457 +0.90
12.455 -0.21 0.302 +0.47
12.451 +0.12 0.261 +1.00
12.471 -0.04 0.150 0.00
The relaxation didn't finish. Its last structure:
P1; a 7.199, b 9.856, c 9.893, α 72.1, β 68.9, γ 69.1
Ce 0.432 0.556 0.310
Ce 0.818 0.694 0.929
Ce 0.061 0.943 0.185
Ce 0.557 0.435 0.696
Cr 0.438 0.064 0.814
Cr 0.312 0.689 0.938
Cr 0.186 0.812 0.560
Cr 0.064 0.436 0.683
Cr 0.930 0.565 0.313
Cr 0.815 0.190 0.437
Cr 0.691 0.315 0.061
Cr 0.561 0.934 0.193
Ag 0.681 0.821 0.566
Ag 0.943 0.062 0.807
Ag 0.315 0.181 0.441
Ag 0.194 0.310 0.069
O 0.658 0.488 0.078
O 0.537 0.729 0.834
O 0.472 0.054 0.646
O 0.086 0.793 0.900
O 0.599 0.762 0.168
O 0.776 0.208 0.607
O 0.228 0.011 0.923
O 0.647 0.955 0.867
O 0.903 0.736 0.317
O 0.287 0.482 0.576
O 0.721 0.307 0.891
O 0.853 0.538 0.632
O 0.854 0.020 0.416
O 0.027 0.460 0.850
O 0.975 0.762 0.669
O 0.390 0.705 0.618
O 0.153 0.980 0.567
O 0.018 0.244 0.332
O 0.964 0.550 0.145
O 0.605 0.298 0.385
O 0.097 0.267 0.681
O 0.280 0.710 0.114
O 0.706 0.523 0.421
O 0.142 0.461 0.362
O 0.404 0.236 0.828
O 0.769 0.988 0.089
O 0.224 0.789 0.388
O 0.345 0.040 0.148
O 0.342 0.518 0.919
O 0.529 0.937 0.362
O 0.486 0.267 0.169
O 0.903 0.205 0.108
Ce has 8 O at 2.36–2.53 Å; Cr has 4 O at 1.61–1.73 Å; Ag has 8 O at 2.42–2.64 Å.
By those neighbours, the Ce polyhedra share edges with one another and form isolated groups; no two Cr share an anion; the Ag polyhedra share edges with one another and form isolated groups. All the bonds between cations and anions together form a three-dimensional network.

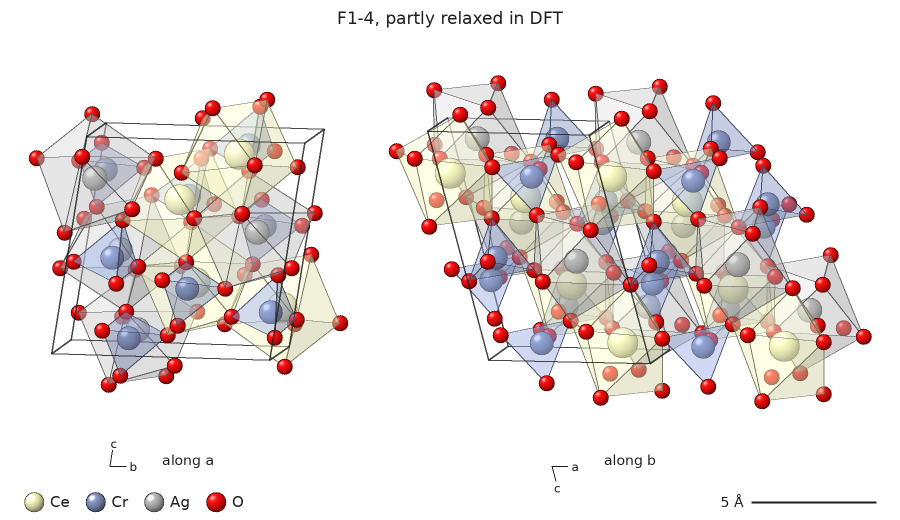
F1-4, partly relaxed in DFT, seen along a (left) and along b (right), with its conventional cell outlined. Polyhedra are drawn round Ce, Cr and Ag.

Volume 12.47 Å³/atom. Energy +2.3 meV/atom above DFT's lowest, where the learned potential had +5.2 above its own lowest of these.
On the final k-mesh, 4×3×3, the largest force is 0.177 eV/Å.
It is a metal, with 0.269 states per eV and atom at the Fermi level (0.153 up and 0.116 down), whose weight in the atoms' spheres is 76% Ce f, 16% Cr d and 6% O p.
The net moment's size is 1.00 μB for the 48 atoms, with Cr 0.00 to 0.83 and Ce -0.67 to 0.68 in the atoms' spheres.
The relaxation and the bands in r²SCAN+rVV10 took 8464 s on 60 CPU cores (AMD EPYC), not counting earlier runs of it.
The density of states per eV and atom, smeared by 0.1 eV, against the energy in eV from the Fermi level. An orbital's share counts only what lies in the atoms' spheres. Energies with no states are left out. Columns: total, O p, Cr d, Ag d, Ce f, up, down.
-7.2: 0.06 0.03 0.02 0.00 0.00 0.03 0.03
-7.0: 0.51 0.24 0.13 0.00 0.00 0.26 0.25
-6.8: 0.86 0.41 0.22 0.01 0.00 0.43 0.43
-6.6: 1.00 0.47 0.25 0.01 0.00 0.50 0.50
-6.4: 1.20 0.57 0.30 0.02 0.00 0.60 0.59
-6.2: 1.21 0.59 0.30 0.02 0.00 0.61 0.60
-6.0: 1.16 0.57 0.29 0.02 0.00 0.59 0.57
-5.8: 1.14 0.56 0.28 0.02 0.00 0.58 0.56
-5.6: 0.96 0.48 0.20 0.02 0.00 0.49 0.47
-5.4: 0.86 0.46 0.13 0.03 0.00 0.42 0.44
-5.2: 0.76 0.43 0.07 0.03 0.00 0.36 0.39
-5.0: 0.83 0.49 0.06 0.03 0.01 0.41 0.43
-4.8: 0.89 0.52 0.05 0.04 0.01 0.45 0.44
-4.6: 0.80 0.47 0.04 0.04 0.01 0.39 0.40
-4.4: 0.63 0.37 0.03 0.04 0.00 0.31 0.32
-4.2: 0.74 0.43 0.03 0.06 0.01 0.37 0.37
-4.0: 0.76 0.45 0.03 0.06 0.01 0.37 0.39
-3.8: 0.59 0.35 0.02 0.05 0.00 0.29 0.29
-3.6: 0.68 0.41 0.02 0.07 0.01 0.34 0.34
-3.4: 0.78 0.47 0.02 0.09 0.01 0.39 0.39
-3.2: 0.99 0.60 0.02 0.12 0.01 0.49 0.49
-3.0: 1.03 0.62 0.02 0.15 0.01 0.52 0.51
-2.8: 0.90 0.53 0.02 0.16 0.01 0.45 0.45
-2.6: 0.85 0.41 0.02 0.27 0.00 0.42 0.43
-2.4: 0.77 0.23 0.02 0.40 0.00 0.39 0.38
-2.2: 0.71 0.15 0.03 0.43 0.00 0.36 0.35
-2.0: 0.85 0.20 0.03 0.50 0.00 0.42 0.42
-1.8: 0.95 0.26 0.04 0.53 0.00 0.47 0.48
-1.6: 0.63 0.19 0.02 0.34 0.00 0.31 0.32
-1.4: 0.10 0.03 0.00 0.05 0.00 0.05 0.05
-0.4: 0.01 0.00 0.01 0.00 0.00 0.01 0.00
-0.2: 0.18 0.02 0.04 0.00 0.10 0.12 0.06
0.0: 0.32 0.01 0.03 0.00 0.27 0.18 0.14
0.2: 0.20 0.03 0.11 0.00 0.03 0.12 0.08
0.4: 0.65 0.12 0.35 0.01 0.08 0.34 0.31
0.6: 0.96 0.17 0.46 0.01 0.19 0.49 0.47
0.8: 1.04 0.16 0.38 0.01 0.38 0.49 0.56
1.0: 1.07 0.14 0.31 0.01 0.53 0.54 0.53
1.2: 0.62 0.07 0.15 0.00 0.34 0.31 0.31
1.4: 1.42 0.06 0.15 0.00 1.11 0.78 0.64
1.6: 1.76 0.09 0.16 0.00 1.41 0.86 0.90
1.8: 0.52 0.04 0.09 0.00 0.34 0.20 0.32
2.0: 0.56 0.09 0.22 0.00 0.15 0.29 0.27
2.2: 0.91 0.16 0.38 0.00 0.19 0.47 0.44
2.4: 0.97 0.20 0.41 0.00 0.17 0.46 0.51
2.6: 0.96 0.22 0.44 0.01 0.10 0.47 0.48

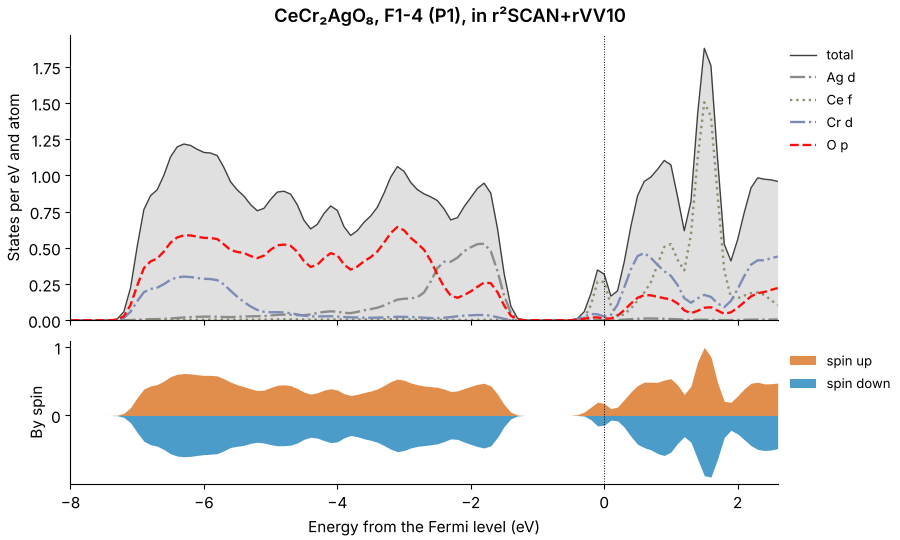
Density of states of F1-4, smeared by 0.1 eV. It is a metal. No bands along a path were calculated for this cell of 48 atoms.

F1-7, an ordering of polymorph F1, has 48 atoms in the cell that was calculated.
Its relaxation, from the learned potential's structure, with the volume in Å³/atom, the pressure in GPa, the largest force in eV/Å and the energy in meV/atom above the last step's:
12.911 -2.25 0.447 +5.29
12.655 -1.16 0.416 +1.89
12.411 +0.26 0.209 +1.07
12.526 -0.02 1.135 +6.82
12.519 -0.37 0.667 +4.03
12.411 +0.88 0.221 +2.27
12.661 -1.08 0.221 +2.06
12.607 -1.08 0.172 +0.86
12.509 -0.12 0.230 +0.07
12.519 -0.01 0.389 +0.69
12.509 -0.36 0.188 +0.07
12.261 +1.21 0.262 +1.36
12.454 +0.17 0.880 +4.81
12.448 -0.14 0.177 0.00
The relaxation didn't finish. Its last structure:
P-1; a 7.218, b 9.775, c 9.911, α 72.4, β 69.0, γ 69.1
Ce 2i 0.191 0.301 0.067
Ce 2i 0.571 0.439 0.687
Cr 2i 0.189 0.808 0.569
Cr 2i 0.067 0.435 0.688
Cr 2i 0.689 0.317 0.058
Cr 2i 0.557 0.935 0.193
Ag 2i 0.688 0.821 0.557
Ag 2i 0.058 0.939 0.185
O 2i 0.406 0.240 0.831
O 2i 0.290 0.479 0.581
O 2i 0.229 0.786 0.400
O 2i 0.858 0.540 0.636
O 2i 0.344 0.509 0.919
O 2i 0.524 0.944 0.361
O 2i 0.979 0.754 0.676
O 2i 0.397 0.704 0.624
O 2i 0.901 0.734 0.319
O 2i 0.760 0.987 0.088
O 2i 0.724 0.310 0.885
O 2i 0.345 0.044 0.142
O 2i 0.852 0.021 0.423
O 2i 0.028 0.457 0.860
O 2i 0.471 0.273 0.159
O 2i 0.906 0.210 0.101
Ce has 8 O at 2.36–2.55 Å; Cr has 4 O at 1.61–1.72 Å; Ag has 8 O at 2.42–2.64 Å.
By those neighbours, the Ce polyhedra share edges with one another and form chains; no two Cr share an anion; the Ag polyhedra share edges with one another and form chains. All the bonds between cations and anions together form a three-dimensional network.

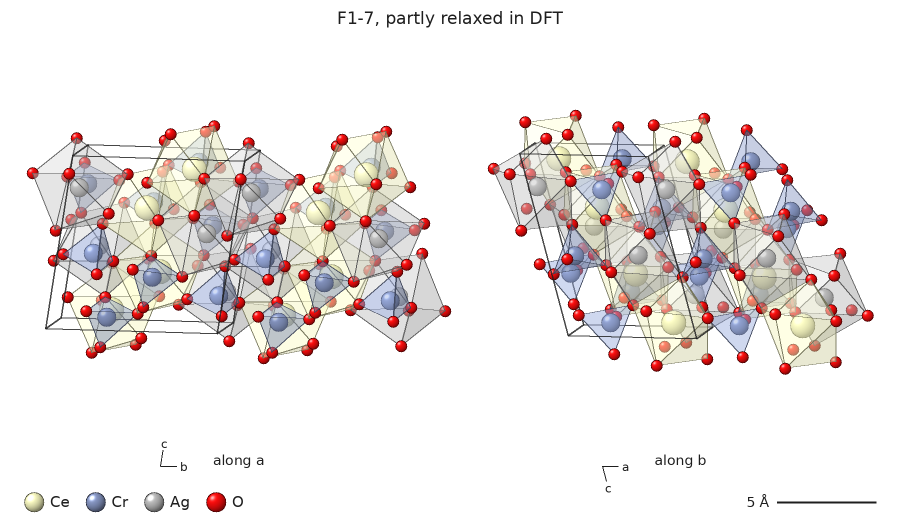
F1-7, partly relaxed in DFT, seen along a (left) and along b (right), with its conventional cell outlined. Polyhedra are drawn round Ce, Cr and Ag.

Volume 12.45 Å³/atom. Energy +4.8 meV/atom above DFT's lowest, where the learned potential had +6.5 above its own lowest of these.
On the final k-mesh, 4×3×3, the largest force is 0.195 eV/Å.
It is a metal, with 0.310 states per eV and atom at the Fermi level (0.307 up and 0.002 down), whose weight in the atoms' spheres is 61% Ce f, 26% Cr d and 10% O p.
The net moment's size is 4.00 μB for the 48 atoms, with Cr 0.02 to 0.52 and Ce 0.65 to 0.66 in the atoms' spheres.
The relaxation and the bands in r²SCAN+rVV10 took 35385 s on 60 CPU cores (Intel(R) Xeon(R) Processor), not counting earlier runs of it.
The density of states per eV and atom, smeared by 0.1 eV, against the energy in eV from the Fermi level. An orbital's share counts only what lies in the atoms' spheres. Energies with no states are left out. Columns: total, O p, Cr d, Ag d, Ce f, up, down.
-7.2: 0.02 0.01 0.01 0.00 0.00 0.01 0.01
-7.0: 0.33 0.16 0.08 0.00 0.00 0.18 0.15
-6.8: 0.76 0.36 0.19 0.01 0.00 0.39 0.37
-6.6: 0.94 0.45 0.23 0.01 0.00 0.48 0.46
-6.4: 1.14 0.55 0.27 0.01 0.00 0.58 0.56
-6.2: 1.25 0.61 0.30 0.02 0.00 0.63 0.62
-6.0: 1.21 0.60 0.30 0.02 0.00 0.60 0.61
-5.8: 1.18 0.59 0.29 0.03 0.01 0.60 0.58
-5.6: 1.12 0.56 0.26 0.02 0.01 0.57 0.55
-5.4: 0.90 0.47 0.16 0.02 0.00 0.42 0.48
-5.2: 0.74 0.42 0.07 0.03 0.00 0.34 0.40
-5.0: 0.75 0.44 0.05 0.03 0.01 0.38 0.38
-4.8: 0.89 0.52 0.06 0.04 0.01 0.45 0.44
-4.6: 0.83 0.49 0.04 0.04 0.01 0.40 0.42
-4.4: 0.65 0.38 0.03 0.04 0.01 0.32 0.33
-4.2: 0.69 0.40 0.03 0.05 0.01 0.34 0.34
-4.0: 0.76 0.45 0.03 0.06 0.01 0.38 0.38
-3.8: 0.64 0.38 0.02 0.05 0.01 0.32 0.32
-3.6: 0.65 0.39 0.02 0.06 0.01 0.32 0.33
-3.4: 0.77 0.47 0.02 0.08 0.01 0.38 0.39
-3.2: 0.92 0.56 0.02 0.11 0.01 0.46 0.46
-3.0: 1.02 0.61 0.02 0.14 0.01 0.51 0.51
-2.8: 0.96 0.57 0.02 0.16 0.01 0.48 0.48
-2.6: 0.86 0.46 0.02 0.21 0.00 0.43 0.43
-2.4: 0.77 0.24 0.02 0.39 0.00 0.39 0.38
-2.2: 0.72 0.16 0.03 0.44 0.00 0.36 0.36
-2.0: 0.90 0.21 0.03 0.54 0.00 0.44 0.45
-1.8: 0.90 0.24 0.03 0.52 0.00 0.45 0.45
-1.6: 0.64 0.19 0.03 0.34 0.00 0.32 0.32
-1.4: 0.25 0.08 0.01 0.13 0.00 0.12 0.12
-1.2: 0.02 0.01 0.00 0.01 0.00 0.01 0.01
-0.4: 0.01 0.00 0.00 0.00 0.01 0.01 0.00
-0.2: 0.22 0.02 0.05 0.00 0.14 0.22 0.00
0.0: 0.33 0.03 0.07 0.00 0.21 0.33 0.00
0.2: 0.29 0.05 0.13 0.00 0.07 0.27 0.02
0.4: 0.45 0.08 0.24 0.00 0.07 0.30 0.15
0.6: 0.79 0.12 0.34 0.01 0.22 0.47 0.32
0.8: 1.10 0.14 0.35 0.01 0.50 0.71 0.39
1.0: 1.23 0.17 0.41 0.01 0.52 0.70 0.54
1.2: 1.00 0.10 0.24 0.01 0.58 0.56 0.44
1.4: 1.78 0.10 0.20 0.00 1.38 0.75 1.04
1.6: 1.26 0.08 0.14 0.00 0.97 0.26 1.01
1.8: 0.42 0.05 0.10 0.00 0.22 0.08 0.33
2.0: 0.57 0.08 0.20 0.00 0.19 0.27 0.30
2.2: 0.84 0.15 0.34 0.00 0.19 0.41 0.43
2.4: 0.84 0.17 0.37 0.00 0.13 0.36 0.48
2.6: 0.88 0.21 0.41 0.01 0.07 0.42 0.46

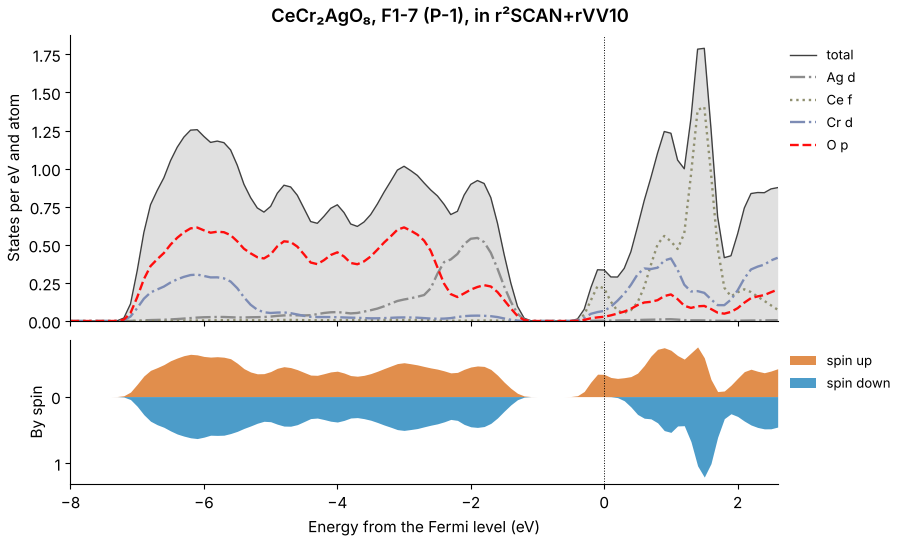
Density of states of F1-7, smeared by 0.1 eV. It is a metal. No bands along a path were calculated for this cell of 48 atoms.

F1-SQS, a special quasirandom structure of polymorph F1, has 48 atoms in the cell that was calculated.
Its relaxation, from the learned potential's structure, with the volume in Å³/atom, the pressure in GPa, the largest force in eV/Å and the energy in meV/atom above the last step's:
12.909 -2.30 0.421 +4.15
12.653 -1.11 0.397 +0.77
12.412 +0.41 0.210 +0.22
12.412 +0.39 0.273 +0.90
12.662 -0.91 0.308 +1.44
12.549 -0.61 0.173 -0.83
12.549 -0.51 0.236 +1.42
12.299 +0.79 0.435 +2.92
12.567 -0.28 0.457 +1.66
12.364 +1.07 0.517 +2.80
12.549 -0.69 0.164 -0.89
12.299 +0.66 0.275 +0.18
12.372 +0.93 0.669 +0.83
12.422 +0.14 0.543 0.00
The relaxation didn't finish. Its last structure:
P-1; a 7.242, b 9.777, c 9.947, α 72.6, β 68.9, γ 69.2
Ce 2i 0.072 0.941 0.188
Ce 2i 0.691 0.801 0.568
Cr 2i 0.431 0.065 0.810
Cr 2i 0.690 0.308 0.069
Cr 2i 0.809 0.184 0.442
Cr 2i 0.942 0.565 0.312
Ag 2i 0.445 0.563 0.313
Ag 2i 0.190 0.322 0.054
O 2i 0.227 0.811 0.384
O 2i 0.360 0.037 0.137
O 2i 0.397 0.235 0.818
O 2i 0.789 0.980 0.082
O 2i 0.273 0.715 0.099
O 2i 0.092 0.259 0.668
O 2i 0.975 0.554 0.145
O 2i 0.596 0.291 0.397
O 2i 0.156 0.990 0.581
O 2i 0.031 0.225 0.344
O 2i 0.899 0.205 0.122
O 2i 0.481 0.254 0.177
O 2i 0.847 0.546 0.640
O 2i 0.262 0.486 0.584
O 2i 0.470 0.042 0.640
O 2i 0.650 0.479 0.076
Ce has 8 O at 2.36–2.56 Å; Cr has 4 O at 1.61–1.71 Å; Ag has 8 O at 2.41–2.70 Å.
By those neighbours, the Ce polyhedra share edges with one another and form chains; no two Cr share an anion; the Ag polyhedra share edges with one another and form chains. All the bonds between cations and anions together form a three-dimensional network.

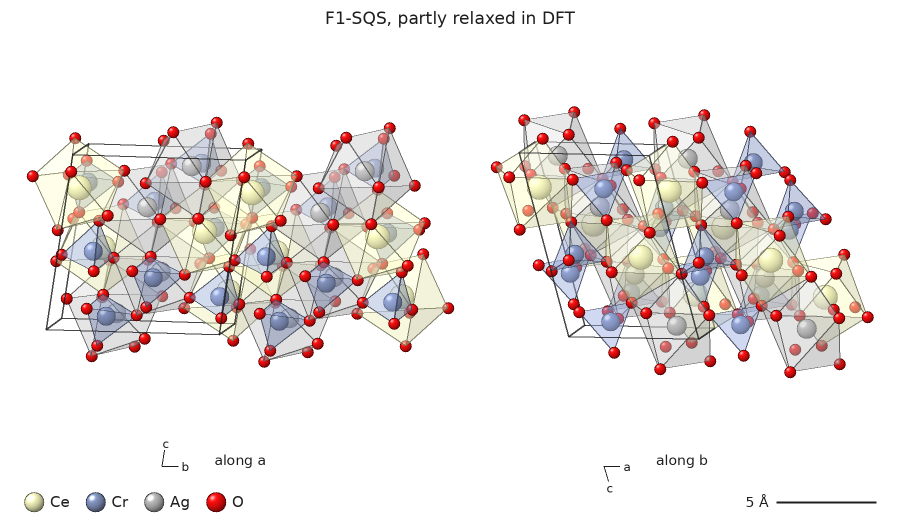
F1-SQS, partly relaxed in DFT, seen along a (left) and along b (right), with its conventional cell outlined. Polyhedra are drawn round Ce, Cr and Ag.

Volume 12.55 Å³/atom. Energy +5.0 meV/atom above DFT's lowest, where the learned potential had +6.5 above its own lowest of these.
On the final k-mesh, 4×3×3, the largest force is 0.157 eV/Å.
It is a metal, with 0.307 states per eV and atom at the Fermi level (0.304 up and 0.003 down), whose weight in the atoms' spheres is 61% Ce f, 26% Cr d and 10% O p.
The net moment's size is 4.00 μB for the 48 atoms, with Cr 0.02 to 0.51 and Ce 0.64 to 0.67 in the atoms' spheres.
The relaxation and the bands in r²SCAN+rVV10 took 9751 s on 60 CPU cores (AMD EPYC), not counting earlier runs of it.
The density of states per eV and atom, smeared by 0.1 eV, against the energy in eV from the Fermi level. An orbital's share counts only what lies in the atoms' spheres. Energies with no states are left out. Columns: total, O p, Cr d, Ag d, Ce f, up, down.
-7.2: 0.01 0.01 0.00 0.00 0.00 0.01 0.00
-7.0: 0.28 0.13 0.07 0.00 0.00 0.16 0.12
-6.8: 0.73 0.34 0.18 0.01 0.00 0.38 0.35
-6.6: 0.93 0.44 0.22 0.01 0.00 0.47 0.46
-6.4: 1.13 0.54 0.27 0.01 0.00 0.57 0.56
-6.2: 1.26 0.61 0.31 0.02 0.00 0.64 0.62
-6.0: 1.23 0.61 0.30 0.02 0.00 0.61 0.62
-5.8: 1.18 0.59 0.29 0.03 0.01 0.60 0.58
-5.6: 1.14 0.57 0.27 0.02 0.01 0.58 0.56
-5.4: 0.90 0.48 0.16 0.02 0.00 0.42 0.48
-5.2: 0.74 0.42 0.07 0.02 0.00 0.34 0.40
-5.0: 0.74 0.43 0.05 0.03 0.01 0.37 0.37
-4.8: 0.89 0.52 0.06 0.04 0.01 0.45 0.44
-4.6: 0.83 0.49 0.04 0.04 0.01 0.41 0.42
-4.4: 0.66 0.39 0.03 0.04 0.01 0.33 0.33
-4.2: 0.69 0.40 0.03 0.05 0.01 0.34 0.34
-4.0: 0.77 0.45 0.02 0.06 0.01 0.38 0.38
-3.8: 0.65 0.39 0.02 0.05 0.01 0.32 0.33
-3.6: 0.64 0.38 0.02 0.06 0.01 0.31 0.33
-3.4: 0.77 0.47 0.02 0.08 0.01 0.38 0.39
-3.2: 0.91 0.55 0.02 0.12 0.01 0.46 0.46
-3.0: 1.03 0.62 0.02 0.14 0.01 0.51 0.51
-2.8: 0.98 0.58 0.02 0.17 0.01 0.49 0.49
-2.6: 0.88 0.46 0.02 0.23 0.00 0.44 0.44
-2.4: 0.80 0.25 0.02 0.41 0.00 0.40 0.39
-2.2: 0.77 0.17 0.03 0.47 0.00 0.39 0.38
-2.0: 0.89 0.21 0.03 0.54 0.00 0.44 0.45
-1.8: 0.91 0.24 0.03 0.52 0.00 0.46 0.45
-1.6: 0.60 0.18 0.02 0.31 0.00 0.30 0.30
-1.4: 0.21 0.07 0.01 0.10 0.00 0.11 0.10
-1.2: 0.01 0.00 0.00 0.01 0.00 0.01 0.01
-0.4: 0.01 0.00 0.00 0.00 0.01 0.01 0.00
-0.2: 0.22 0.02 0.05 0.00 0.14 0.22 0.00
0.0: 0.33 0.03 0.07 0.00 0.21 0.33 0.00
0.2: 0.30 0.05 0.14 0.00 0.07 0.28 0.02
0.4: 0.46 0.08 0.24 0.00 0.07 0.30 0.16
0.6: 0.76 0.12 0.33 0.01 0.22 0.45 0.32
0.8: 1.08 0.13 0.34 0.01 0.50 0.70 0.39
1.0: 1.24 0.18 0.42 0.01 0.52 0.70 0.54
1.2: 0.97 0.10 0.24 0.01 0.54 0.55 0.41
1.4: 1.76 0.10 0.20 0.00 1.36 0.76 1.01
1.6: 1.32 0.08 0.15 0.00 1.02 0.27 1.05
1.8: 0.42 0.05 0.10 0.00 0.22 0.09 0.33
2.0: 0.60 0.09 0.21 0.00 0.19 0.29 0.31
2.2: 0.84 0.15 0.34 0.00 0.18 0.42 0.43
2.4: 0.84 0.17 0.37 0.00 0.13 0.36 0.49

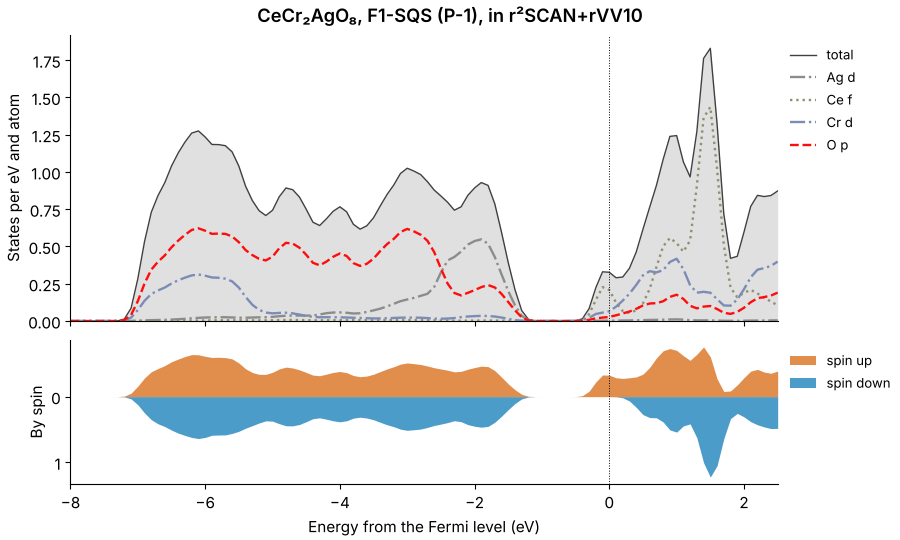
Density of states of F1-SQS, smeared by 0.1 eV. It is a metal. No bands along a path were calculated for this cell of 48 atoms.

F2-1, one ordering of polymorph F2, has 48 atoms in the cell that was calculated.
Its relaxation, from the learned potential's structure, with the volume in Å³/atom, the pressure in GPa, the largest force in eV/Å and the energy in meV/atom above the last step's:
13.397 -2.25 0.261 +1.15
13.130 -0.92 0.288 -0.73
12.899 +0.35 0.214 -0.16
13.050 -0.07 0.169 -1.56
13.073 -0.09 0.132 -1.63
13.081 -0.18 0.081 -1.93
13.055 -0.16 0.115 -1.59
13.075 -0.12 0.069 -1.88
13.113 +0.01 0.251 0.00
The relaxation didn't finish. Its last structure:
P-1; a 8.252, b 9.686, c 9.723, α 94.1, β 113.5, γ 113.6
Ce 2i 0.783 0.422 0.256
Ce 2i 0.268 0.000 0.660
Cr 2i 0.786 0.668 0.499
Cr 2i 0.188 0.807 0.983
Cr 2i 0.704 0.756 0.085
Cr 2i 0.297 0.769 0.423
Ag 2i 0.229 0.096 0.227
Ag 2i 0.728 0.507 0.836
O 2i 0.220 0.902 0.393
O 2i 0.762 0.611 0.109
O 2i 0.890 0.934 0.186
O 2i 0.122 0.595 0.306
O 2i 0.554 0.742 0.160
O 2i 0.497 0.812 0.404
O 2i 0.228 0.829 0.826
O 2i 0.723 0.654 0.636
O 2i 0.889 0.855 0.493
O 2i 0.160 0.628 0.981
O 2i 0.959 0.612 0.524
O 2i 0.985 0.810 0.960
O 2i 0.604 0.546 0.329
O 2i 0.378 0.938 0.145
O 2i 0.581 0.742 0.898
O 2i 0.354 0.777 0.610
Ce has 9 O at 2.40–2.60 Å; Cr has 4 O at 1.61–1.70 Å; Ag has 7 O at 2.36–2.80 Å.
By those neighbours, the Ce polyhedra share edges with one another and form chains; no two Cr share an anion; the Ag polyhedra share edges with one another and form isolated groups. All the bonds between cations and anions together form a three-dimensional network.

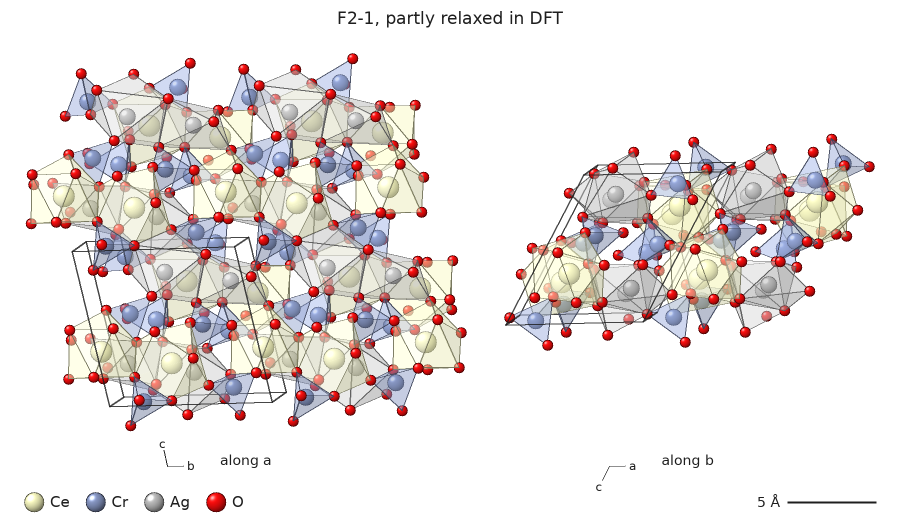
F2-1, partly relaxed in DFT, seen along a (left) and along b (right), with its conventional cell outlined. Polyhedra are drawn round Ce, Cr and Ag.

Volume 13.08 Å³/atom. Energy +4.8 meV/atom above DFT's lowest, where the learned potential had +1.9 above its own lowest of these.
On the final k-mesh, 2×2×2, the largest force is 0.095 eV/Å.
The gap is 0.30 eV, and the smallest direct one 0.31 eV.
The valence top lies at k = (0.000, 0.500, 0.000) in the calculated cell's axes in the down spin, and is 87% Ce f, 9% Cr d and 4% O p. Its inverse masses along x, y and z are 0.03, 0.03 and 0.09 per electron mass.
The conduction bottom lies at k = (0.000, 0.000, 0.000) in the calculated cell's axes in the up spin, and is 67% Cr d, 18% O p and 10% Ce f. Its inverse masses along x, y and z are 0.22, -0.15 and 0.05 per electron mass.
The net moment's size is 0.01 μB for the 48 atoms, with Cr -0.09 to 0.10 and Ce -0.75 to 0.75 in the atoms' spheres.
The relaxation and the bands in r²SCAN+rVV10 took 18782 s on 60 CPU cores (Intel(R) Xeon(R) Processor).
The density of states per eV and atom, smeared by 0.1 eV, against the energy in eV from the valence top. An orbital's share counts only what lies in the atoms' spheres. Energies with no states are left out. Columns: total, O p, Cr d, Ag d, Ce f, up, down.
-7.2: 0.13 0.06 0.03 0.00 0.00 0.07 0.07
-7.0: 0.73 0.35 0.18 0.00 0.00 0.36 0.36
-6.8: 1.12 0.54 0.27 0.01 0.00 0.56 0.56
-6.6: 1.18 0.57 0.29 0.01 0.00 0.60 0.58
-6.4: 1.09 0.53 0.28 0.01 0.00 0.54 0.55
-6.2: 1.29 0.62 0.35 0.02 0.00 0.64 0.64
-6.0: 1.23 0.60 0.33 0.02 0.00 0.62 0.61
-5.8: 1.06 0.52 0.28 0.02 0.00 0.53 0.53
-5.6: 0.75 0.38 0.16 0.02 0.00 0.37 0.38
-5.4: 0.64 0.35 0.07 0.02 0.00 0.32 0.32
-5.2: 0.73 0.41 0.05 0.03 0.00 0.36 0.36
-5.0: 0.80 0.47 0.05 0.03 0.00 0.40 0.40
-4.8: 0.86 0.51 0.04 0.04 0.01 0.43 0.43
-4.6: 0.87 0.52 0.04 0.04 0.01 0.43 0.43
-4.4: 0.79 0.48 0.03 0.04 0.01 0.40 0.39
-4.2: 0.80 0.50 0.03 0.04 0.01 0.40 0.40
-4.0: 0.89 0.55 0.02 0.06 0.01 0.44 0.45
-3.8: 0.89 0.55 0.02 0.07 0.01 0.44 0.44
-3.6: 0.88 0.55 0.02 0.08 0.01 0.44 0.44
-3.4: 0.88 0.56 0.02 0.09 0.01 0.44 0.44
-3.2: 0.88 0.55 0.01 0.11 0.01 0.44 0.44
-3.0: 0.80 0.51 0.01 0.10 0.00 0.40 0.40
-2.8: 0.65 0.42 0.01 0.09 0.00 0.33 0.33
-2.6: 0.49 0.10 0.01 0.31 0.00 0.25 0.24
-2.4: 0.89 0.15 0.01 0.61 0.00 0.45 0.45
-2.2: 0.89 0.19 0.02 0.56 0.00 0.45 0.45
-2.0: 0.96 0.21 0.03 0.59 0.00 0.48 0.48
-1.8: 0.78 0.19 0.02 0.47 0.00 0.39 0.39
-1.6: 0.20 0.05 0.01 0.12 0.00 0.10 0.10
-0.2: 0.08 0.00 0.01 0.00 0.06 0.04 0.04
0.0: 0.31 0.01 0.04 0.00 0.25 0.16 0.16
0.2: 0.12 0.02 0.06 0.00 0.03 0.06 0.06
0.4: 0.70 0.13 0.40 0.01 0.06 0.35 0.35
0.6: 1.13 0.24 0.64 0.01 0.10 0.57 0.56
0.8: 1.06 0.24 0.56 0.01 0.13 0.52 0.54
1.0: 0.86 0.11 0.23 0.01 0.46 0.44 0.43
1.2: 0.65 0.05 0.08 0.00 0.49 0.33 0.33
1.4: 0.19 0.01 0.03 0.00 0.13 0.09 0.10
1.6: 1.24 0.06 0.13 0.00 0.96 0.63 0.61
1.8: 2.06 0.08 0.15 0.00 1.71 1.00 1.05
2.0: 0.78 0.08 0.17 0.00 0.43 0.40 0.38
2.2: 0.90 0.17 0.37 0.00 0.17 0.45 0.45
2.4: 1.03 0.23 0.45 0.00 0.13 0.51 0.51
2.6: 1.14 0.28 0.50 0.01 0.15 0.57 0.57
2.8: 1.24 0.31 0.51 0.01 0.22 0.63 0.61
3.0: 0.63 0.17 0.27 0.00 0.09 0.31 0.32
3.2: 0.06 0.02 0.03 0.00 0.00 0.02 0.03
3.4: 0.01 0.00 0.00 0.00 0.00 0.01 0.01
3.6: 0.01 0.00 0.00 0.00 0.00 0.01 0.01
4.0: 0.01 0.00 0.00 0.00 0.00 0.00 0.01
4.2: 0.07 0.02 0.00 0.00 0.00 0.04 0.04
4.4: 0.15 0.03 0.01 0.00 0.00 0.07 0.07
4.6: 0.09 0.02 0.00 0.00 0.00 0.05 0.04
4.8: 0.07 0.01 0.00 0.00 0.00 0.03 0.04

